# Inelastic neutron scattering: Ba2AuF7, polymorph S2

The nominal charges in Ba2AuF7 are Ba +2, Au +3 and F -1.

The phonons here are calculated in the learned interatomic potential that was used for the structure search.

A neutron that creates a phonon loses that phonon's energy, so the scattering at each momentum transfer Q maps the spectrum. For one mode of angular frequency ω and eigenvector e, the strength is |Σ b·exp(−Q·U·Q/2)·(Q·e)/√m|²·(n + 1)·ħ/(2ω). Σ runs over the primitive cell's N atoms, b is the natural element's coherent scattering length in pymatgen's table, U the atom's mean square displacement, m its mass and n the mode's occupation. The dynamical matrix is taken at Q with the atoms' positions in its phases, so e already holds the phase factor through which the atoms interfere. S(Q, E) is the sum of the strengths in an energy bin, averaged over the directions of Q, and divided by N and by the bin's width. Modes under 0.1 THz are left out.

## Polymorph S2

The phonons are the learned potential's, from a supercell of 320 atoms. In each of 40 shells of Q, 0.25 1/Å thick, 100 vectors were drawn at random. The table gives S(Q, E) in thousandths of fm² per meV and atom, averaged over ranges of Q in 1/Å. Empty rows are skipped. Below the optical modes the scattering comes from few of the vectors, and is the least sure. Warming fills the low modes, but its thermal factor also weakens every one-phonon line, so the warm spectrum can lie under the cold one at high energies.

| Energy (meV) | 20 K, Q 0 to 2 | 20 K, Q 2 to 4 | 20 K, Q 4 to 6 | 20 K, Q 6 to 8 | 20 K, Q 8 to 10 | 300 K, Q 2 to 10 |
| --- | --- | --- | --- | --- | --- | --- |
| 0.0 to 2.1 | 0.6 | 4.6 | 9.7 | 10.7 | 37.9 | 81.8 |
| 2.1 to 4.1 | 0.6 | 16.6 | 40.1 | 40.8 | 70.1 | 180.7 |
| 4.1 to 6.2 | 2.9 | 25.0 | 84.8 | 147.1 | 195.2 | 315.7 |
| 6.2 to 8.3 | 4.0 | 39.0 | 101.0 | 184.7 | 290.8 | 342.4 |
| 8.3 to 10.4 | 2.9 | 35.5 | 91.1 | 171.6 | 237.6 | 249.9 |
| 10.4 to 12.4 | 2.2 | 28.1 | 78.9 | 130.6 | 183.1 | 162.6 |
| 12.4 to 14.5 | 1.6 | 25.0 | 60.7 | 104.5 | 151.4 | 109.5 |
| 14.5 to 16.6 | 3.0 | 36.2 | 87.7 | 147.5 | 208.9 | 136.9 |
| 16.6 to 18.6 | 3.3 | 30.3 | 75.5 | 133.8 | 198.3 | 115.8 |
| 18.6 to 20.7 | 3.2 | 26.2 | 69.8 | 114.7 | 169.5 | 93.1 |
| 20.7 to 22.8 | 2.3 | 19.0 | 49.2 | 82.8 | 120.2 | 65.0 |
| 22.8 to 24.8 | 2.9 | 23.1 | 53.6 | 101.6 | 148.9 | 76.0 |
| 24.8 to 26.9 | 1.8 | 13.5 | 35.1 | 65.5 | 89.7 | 47.6 |
| 26.9 to 29.0 | 3.1 | 27.6 | 69.7 | 126.9 | 171.2 | 78.9 |
| 29.0 to 31.1 | 5.5 | 35.8 | 92.0 | 152.3 | 216.5 | 97.5 |
| 31.1 to 33.1 | 5.2 | 29.0 | 67.5 | 122.0 | 162.2 | 72.4 |
| 33.1 to 35.2 | 4.2 | 20.7 | 56.0 | 98.3 | 139.9 | 57.0 |
| 35.2 to 37.3 | 3.1 | 14.3 | 36.0 | 63.0 | 88.0 | 37.1 |
| 37.3 to 39.3 | 1.6 | 6.9 | 16.6 | 30.0 | 47.8 | 19.4 |
| 39.3 to 41.4 | 1.1 | 4.7 | 10.4 | 18.0 | 27.7 | 11.9 |
| 41.4 to 43.5 | 1.9 | 9.0 | 19.2 | 37.5 | 50.1 | 22.8 |
| 43.5 to 45.6 | 0.8 | 2.4 | 6.7 | 12.3 | 18.1 | 7.8 |
| 45.6 to 47.6 | 0.0 | 0.0 | 0.3 | 0.7 | 0.9 | 0.4 |
| 66.3 to 68.3 | 0.0 | 0.8 | 2.5 | 4.6 | 4.6 | 1.9 |
| 68.3 to 70.4 | 0.2 | 3.0 | 7.4 | 12.8 | 19.3 | 6.2 |
| 70.4 to 72.5 | 0.2 | 3.6 | 9.5 | 16.5 | 24.1 | 7.8 |
| 72.5 to 74.5 | 1.7 | 8.0 | 21.1 | 36.8 | 56.6 | 17.8 |
| 74.5 to 76.6 | 1.2 | 6.3 | 16.2 | 27.4 | 40.8 | 13.3 |
| 76.6 to 78.7 | 0.6 | 3.0 | 8.2 | 13.7 | 19.7 | 6.5 |
| 78.7 to 80.8 | 0.2 | 0.8 | 2.0 | 3.0 | 5.3 | 1.6 |

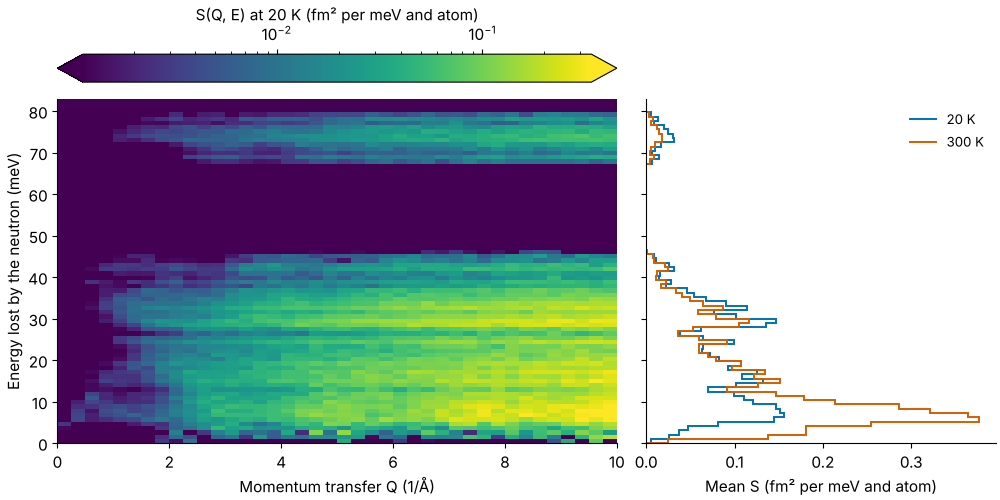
The coherent one-phonon scattering by a powder of S2 at 20 K (left, on a logarithmic scale), and its mean over Q from 2 to 10 1/Å at two temperatures (right). The speckle comes from sampling 100 vectors in each shell of Q.

These are the peaks of the mean spectrum at 20 K. A peak is a bin, 1.04 meV wide, that stands over three combined standard errors above the dip between it and any higher one. The search starts after the first bin that lies wholly above 0.1 THz, and at most the ten highest are listed.

| Energy (meV) | THz | S (fm² per meV and atom) | Standard error of S over ten batches of directions |
| --- | --- | --- | --- |
| 6.7 | 1.63 | 0.1558 | ±0.0075 |
| 15.0 | 3.63 | 0.1319 | ±0.0028 |
| 17.1 | 4.13 | 0.1259 | ±0.0024 |
| 19.2 | 4.63 | 0.1078 | ±0.0028 |
| 24.3 | 5.88 | 0.0999 | ±0.0031 |
| 29.5 | 7.13 | 0.1466 | ±0.0017 |
| 32.6 | 7.89 | 0.1136 | ±0.0026 |
| 38.8 | 9.39 | 0.0281 | ±0.0013 |
| 41.9 | 10.14 | 0.0317 | ±0.0018 |
| 73.0 | 17.65 | 0.0314 | ±0.0006 |

## Limits

As a test, six supercells were drawn from the harmonic phonons' own distribution of displacements, with zero-point motion. This is the rms force that the harmonic constants miss in them, as a share of the whole, at the first of 100, 300 and 600 K where it passes 40%. A large share need not shift an element's mean frequency much.

| T (K) | All atoms of S2 | F | Ba | Au |
| --- | --- | --- | --- | --- |
| 600 | 39% | 42% | 45% | 30% |

The bars cover the sampling alone. Incoherent scattering, absorption, scattering by several phonons and the modes' widths are left out, as is which Q and E an instrument can reach. For Ba in S2 45% of the rms force isn't harmonic at 600 K, so that element's motion is rough from there. No separate long-range electric term is added to the phonons, so the splitting of longitudinal from transverse optical modes is missing at Γ and rough near it.
